# Piezoelectricity, polarisation and second harmonics: LiScAlPbBr9, polymorph F1

The nominal charges in LiScAlPbBr9 are Li +1, Sc +3, Al +3, Pb +2 and Br -1.

The state of this polymorph that was run is F1-1.

## Strained cells

The point group 1 has no inversion centre, so a strain can polarise the crystal. The relaxed cell was strained in each of the six ways, in both senses, with the atoms held at their fractional places. Each cell gave its polarisation as a Berry phase, its stress and its forces, in r²SCAN+rVV10 in our DFT code, on a mesh of 4×4×2 k-points. Shears are engineering strains, and a positive stress is a tension. The phases are along the cell's three vectors, in cycles, and only their changes mean anything. For each cell our DFT code printed the axis, the mesh, and the electronic, ionic and total phases, and returned the stress in GPa, as xx, yy, zz, yz, xz and xy, and the forces in eV/Å:

```
strain xx +1%
b1 4×4×2 -0.42731233 87.16933028 86.74201795
b2 4×4×2 -0.53069405 97.40757102 96.87687697
b3 4×4×2 -0.62634583 95.18807562 94.56172980
stress 0.6203 0.2592 0.2607 0.0132 -0.0210 -0.0218
Li1 -0.01034 -0.01118 0.00208
Li2 -0.00006 -0.00036 0.00111
Al1 0.03019 0.07233 -0.00130
Al2 -0.02919 -0.05651 -0.02795
Sc1 -0.00675 0.01261 -0.02109
Sc2 0.00667 -0.01392 0.02245
Br1 0.07432 0.00558 0.06247
Br2 -0.02839 0.02078 0.03995
Br3 0.02631 -0.02143 -0.04274
Br4 -0.05183 0.05114 0.00726
Br5 -0.03881 -0.03179 -0.01199
Br6 0.07216 -0.01656 -0.05868
Br7 -0.02172 0.02413 0.00628
Br8 0.05497 -0.03634 -0.04105
Br9 -0.14708 -0.08257 -0.01421
Br10 0.01402 -0.05958 -0.01801
Br11 -0.01185 0.05897 0.01743
Br12 0.13424 0.07546 0.01020
Br13 -0.05579 0.03530 0.04047
Br14 0.01462 -0.02176 -0.00026
Br15 -0.05762 0.02155 0.07146
Br16 0.03852 0.03349 0.01043
Br17 0.05412 -0.05142 -0.00855
Br18 -0.06135 -0.00309 -0.05159
Pb1 -0.01412 0.00249 -0.05537
Pb2 0.01477 -0.00733 0.06120

strain xx -1%
b1 4×4×2 -0.42814079 87.16933028 86.74118949
b2 4×4×2 -0.53108984 97.40757102 96.87648118
b3 4×4×2 -0.62651349 95.18807562 94.56156213
stress -0.6601 -0.2772 -0.2763 -0.0150 0.0261 0.0284
Li1 0.01197 0.01270 -0.00233
Li2 0.00029 0.00057 -0.00082
Al1 -0.03467 -0.08031 0.00250
Al2 0.03483 0.06356 0.02938
Sc1 0.00879 -0.01252 0.02021
Sc2 -0.00782 0.01480 -0.02273
Br1 -0.07539 -0.00622 -0.06461
Br2 0.03328 -0.02237 -0.04074
Br3 -0.03082 0.02326 0.04435
Br4 0.05740 -0.05492 -0.01016
Br5 0.03695 0.03163 0.01237
Br6 -0.07338 0.01881 0.06040
Br7 0.02194 -0.02365 -0.00706
Br8 -0.06087 0.03875 0.04355
Br9 0.15405 0.08942 0.01438
Br10 -0.01643 0.06213 0.01933
Br11 0.01390 -0.06254 -0.01859
Br12 -0.14252 -0.08321 -0.01048
Br13 0.06153 -0.03852 -0.04292
Br14 -0.01366 0.02127 0.00130
Br15 0.05624 -0.02331 -0.07443
Br16 -0.03795 -0.03273 -0.01009
Br17 -0.05915 0.05507 0.01005
Br18 0.06202 0.00321 0.05351
Pb1 0.01733 -0.00339 0.05735
Pb2 -0.01786 0.00850 -0.06373

strain yy +1%
b1 4×4×2 -0.42754682 87.16933028 86.74178346
b2 4×4×2 -0.53108130 97.40757102 96.87648971
b3 4×4×2 -0.62648430 95.18807562 94.56159133
stress 0.2584 0.6830 0.1638 -0.0414 -0.0293 0.0331
Li1 0.00090 0.00975 -0.00934
Li2 -0.00082 -0.00243 0.00096
Al1 0.08644 -0.07142 -0.00177
Al2 -0.08774 0.09254 0.00533
Sc1 0.02121 0.03135 0.00115
Sc2 -0.02586 -0.03920 -0.00357
Br1 0.03046 0.01782 0.00274
Br2 -0.00811 0.01053 0.02859
Br3 0.00693 -0.01163 -0.02621
Br4 -0.00944 0.09091 -0.00869
Br5 -0.02728 -0.08355 -0.00191
Br6 0.01698 -0.03412 -0.01045
Br7 -0.05360 0.16924 -0.00439
Br8 0.02731 -0.05433 -0.01837
Br9 -0.07404 -0.06462 -0.00189
Br10 -0.02115 -0.13326 0.00633
Br11 0.02358 0.13364 -0.00500
Br12 0.06001 0.07845 -0.00365
Br13 -0.02688 0.05663 0.01731
Br14 0.04841 -0.19701 0.01300
Br15 -0.00241 0.02104 0.01188
Br16 0.02893 0.08902 0.00126
Br17 0.01300 -0.08617 0.00519
Br18 -0.02611 -0.01182 -0.00617
Pb1 0.01136 -0.01455 -0.01488
Pb2 -0.01208 0.00318 0.02256

strain yy -1%
b1 4×4×2 -0.42791136 87.16933028 86.74141891
b2 4×4×2 -0.53070809 97.40757102 96.87686293
b3 4×4×2 -0.62637749 95.18807562 94.56169813
stress -0.2780 -0.7370 -0.1709 0.0495 0.0339 -0.0398
Li1 0.00027 -0.01082 0.00915
Li2 0.00124 0.00285 -0.00076
Al1 -0.09485 0.08416 0.00268
Al2 0.09576 -0.10717 -0.00531
Sc1 -0.02221 -0.03366 -0.00169
Sc2 0.02808 0.04302 0.00289
Br1 -0.03219 -0.02074 -0.00161
Br2 0.00893 -0.00935 -0.02849
Br3 -0.00751 0.01096 0.02694
Br4 0.00904 -0.09562 0.00969
Br5 0.02813 0.08880 -0.00028
Br6 -0.01720 0.03833 0.00986
Br7 0.05936 -0.18519 0.00516
Br8 -0.02834 0.05600 0.01774
Br9 0.07783 0.06630 0.00157
Br10 0.02517 0.14135 -0.00915
Br11 -0.02808 -0.14291 0.00770
Br12 -0.06265 -0.08196 0.00419
Br13 0.02766 -0.05935 -0.01641
Br14 -0.05398 0.21422 -0.01385
Br15 0.00018 -0.02150 -0.01170
Br16 -0.03135 -0.09401 0.00171
Br17 -0.01226 0.09033 -0.00730
Br18 0.02769 0.01411 0.00570
Pb1 -0.01093 0.01452 0.01468
Pb2 0.01219 -0.00271 -0.02313

strain zz +1%
b1 4×4×2 -0.42854977 87.16933028 86.74078051
b2 4×4×2 -0.53054993 97.40757102 96.87702108
b3 4×4×2 -0.62656267 95.18807562 94.56151295
stress 0.2600 0.1630 0.6848 -0.0017 0.0428 -0.0241
Li1 0.00242 0.00441 -0.02084
Li2 0.00082 0.00065 0.00246
Al1 -0.11930 0.02049 0.01047
Al2 0.12189 -0.04495 0.01578
Sc1 -0.01006 -0.01453 -0.01778
Sc2 0.01571 0.01711 0.03346
Br1 0.07879 -0.01367 0.13014
Br2 0.01072 0.03008 0.11879
Br3 -0.01229 -0.03137 -0.13065
Br4 -0.01102 0.02740 0.02216
Br5 -0.02863 -0.02458 -0.08257
Br6 0.08092 -0.01606 -0.13374
Br7 -0.01911 0.00952 0.00231
Br8 0.00280 -0.02289 -0.06961
Br9 -0.02503 0.00879 -0.01629
Br10 0.00027 -0.02909 0.00504
Br11 -0.00014 0.02845 -0.00250
Br12 0.01663 -0.00234 0.00400
Br13 -0.00550 0.02248 0.06212
Br14 0.00959 -0.00452 0.01529
Br15 -0.07527 0.02654 0.13680
Br16 0.02489 0.02387 0.07329
Br17 0.01162 -0.02853 -0.02611
Br18 -0.07671 0.01821 -0.14868
Pb1 -0.01474 0.00163 -0.03470
Pb2 0.02073 -0.00709 0.05136

strain zz -1%
b1 4×4×2 -0.42691050 87.16933028 86.74241978
b2 4×4×2 -0.53124779 97.40757102 96.87632323
b3 4×4×2 -0.62629570 95.18807562 94.56177993
stress -0.2771 -0.1718 -0.7454 0.0001 -0.0550 0.0250
Li1 -0.00270 -0.00393 0.02228
Li2 -0.00067 -0.00052 -0.00223
Al1 0.13226 -0.02504 -0.00964
Al2 -0.13442 0.04988 -0.01977
Sc1 0.01075 0.01665 0.01972
Sc2 -0.01643 -0.01848 -0.03793
Br1 -0.08450 0.01582 -0.13885
Br2 -0.01494 -0.03164 -0.12962
Br3 0.01697 0.03333 0.14343
Br4 0.01078 -0.02844 -0.02547
Br5 0.03050 0.02429 0.09262
Br6 -0.08721 0.01903 0.14182
Br7 0.01998 -0.00847 -0.00372
Br8 0.00014 0.02336 0.07571
Br9 0.02593 -0.01006 0.01741
Br10 -0.00083 0.02915 -0.00568
Br11 0.00055 -0.02957 0.00293
Br12 -0.01730 0.00220 -0.00431
Br13 0.00282 -0.02373 -0.06750
Br14 -0.00908 0.00357 -0.01610
Br15 0.07978 -0.02882 -0.14326
Br16 -0.02764 -0.02278 -0.08199
Br17 -0.01063 0.02948 0.02809
Br18 0.08255 -0.02139 0.15983
Pb1 0.01600 -0.00129 0.03874
Pb2 -0.02266 0.00740 -0.05651

strain yz +2%
b1 4×4×2 -0.42728973 87.16933028 86.74204055
b2 4×4×2 -0.53180003 97.40757102 96.87577099
b3 4×4×2 -0.62621115 95.18807562 94.56186448
stress 0.0224 -0.0965 -0.0107 0.2983 -0.0405 -0.0666
Li1 -0.00779 -0.01344 -0.00222
Li2 0.00191 0.00267 0.00113
Al1 0.00623 -0.03409 0.07131
Al2 0.00998 0.03247 -0.12107
Sc1 -0.02020 0.00424 -0.04396
Sc2 0.02078 -0.00340 0.04381
Br1 -0.03542 0.00211 -0.04738
Br2 -0.01275 0.05539 0.05094
Br3 0.00864 -0.04892 -0.04672
Br4 -0.01436 -0.01042 0.05685
Br5 0.00034 -0.00338 -0.04679
Br6 0.02563 -0.01999 -0.03993
Br7 -0.01198 0.01025 0.02487
Br8 0.00523 -0.02728 -0.04203
Br9 0.01288 0.00940 0.00303
Br10 0.03047 0.03119 -0.05009
Br11 -0.02882 -0.02853 0.04968
Br12 0.00158 -0.02251 0.01075
Br13 -0.01229 0.02315 0.03795
Br14 0.00190 0.00636 -0.01155
Br15 -0.03980 0.02751 0.06252
Br16 -0.00371 -0.00031 0.04569
Br17 0.01623 0.00578 -0.05801
Br18 0.04082 -0.00452 0.06262
Pb1 -0.00974 -0.00018 0.00087
Pb2 0.01423 0.00644 -0.01229

strain yz -2%
b1 4×4×2 -0.42817781 87.16933028 86.74115247
b2 4×4×2 -0.52997629 97.40757102 96.87759473
b3 4×4×2 -0.62661213 95.18807562 94.56146349
stress -0.0340 0.0850 -0.0069 -0.2930 0.0403 0.0633
Li1 0.00767 0.01357 0.00309
Li2 -0.00160 -0.00232 -0.00092
Al1 -0.00549 0.03339 -0.07027
Al2 -0.01211 -0.03234 0.12007
Sc1 0.02086 -0.00230 0.04167
Sc2 -0.02084 0.00208 -0.04208
Br1 0.03320 -0.00368 0.04868
Br2 0.01279 -0.05496 -0.05415
Br3 -0.00837 0.04870 0.05031
Br4 0.01301 0.00631 -0.05877
Br5 -0.00019 0.00393 0.04779
Br6 -0.02673 0.02229 0.03970
Br7 0.01442 -0.00811 -0.02424
Br8 -0.00480 0.02584 0.04319
Br9 -0.01179 -0.01110 -0.00257
Br10 -0.03012 -0.02829 0.04797
Br11 0.02852 0.02496 -0.04763
Br12 -0.00154 0.02239 -0.01006
Br13 0.01187 -0.02306 -0.03879
Br14 -0.00343 -0.00849 0.00999
Br15 0.03980 -0.02779 -0.06309
Br16 0.00220 0.00039 -0.04607
Br17 -0.01435 -0.00204 0.05874
Br18 -0.03825 0.00527 -0.06266
Pb1 0.00565 -0.00248 -0.00156
Pb2 -0.01039 -0.00216 0.01166

strain xz +2%
b1 4×4×2 -0.42711519 87.16933028 86.74221509
b2 4×4×2 -0.53064858 97.40757102 96.87692244
b3 4×4×2 -0.62732361 95.18807562 94.56075201
stress -0.0636 -0.0688 0.0779 -0.0416 0.4990 0.0299
Li1 0.00576 -0.01026 0.01674
Li2 0.00191 0.00330 0.00127
Al1 0.02768 0.00779 -0.26509
Al2 -0.08015 0.01334 0.25751
Sc1 -0.04616 -0.03122 -0.02081
Sc2 0.04903 0.03781 0.03657
Br1 0.12119 -0.03221 0.15381
Br2 0.08437 -0.00621 0.05830
Br3 -0.08378 0.00364 -0.06785
Br4 0.02680 -0.01987 -0.01630
Br5 -0.02414 0.00073 -0.05218
Br6 -0.13651 0.02944 0.18539
Br7 0.01217 -0.00833 -0.03864
Br8 -0.07066 0.00686 0.00582
Br9 -0.02507 0.00583 -0.05308
Br10 -0.01121 0.04916 0.01138
Br11 0.00873 -0.04883 -0.01375
Br12 0.01525 0.00749 0.03992
Br13 0.07140 -0.01122 -0.00953
Br14 -0.00036 0.00232 0.02164
Br15 0.15858 -0.04108 -0.17175
Br16 0.02096 -0.00496 0.04745
Br17 -0.03149 0.01702 0.01727
Br18 -0.10134 0.03557 -0.14662
Pb1 -0.06729 -0.00335 0.03204
Pb2 0.07432 -0.00276 -0.02951

strain xz -2%
b1 4×4×2 -0.42832696 87.16933028 86.74100331
b2 4×4×2 -0.53116005 97.40757102 96.87641096
b3 4×4×2 -0.62552081 95.18807562 94.56255482
stress 0.0304 0.0573 -0.1172 0.0393 -0.5032 -0.0239
Li1 -0.00589 0.01119 -0.01488
Li2 -0.00184 -0.00311 -0.00117
Al1 -0.00733 -0.01500 0.26549
Al2 0.06021 -0.00499 -0.25663
Sc1 0.04481 0.03163 0.01928
Sc2 -0.04758 -0.03704 -0.03700
Br1 -0.13170 0.03552 -0.16869
Br2 -0.08585 0.00577 -0.06274
Br3 0.08543 -0.00295 0.07348
Br4 -0.02536 0.01714 0.01426
Br5 0.02572 0.00019 0.05864
Br6 0.12445 -0.02450 -0.16913
Br7 -0.01049 0.00857 0.03613
Br8 0.07197 -0.00541 -0.00069
Br9 0.02758 -0.00702 0.05464
Br10 0.00827 -0.04646 -0.00857
Br11 -0.00588 0.04509 0.01060
Br12 -0.01691 -0.00797 -0.04110
Br13 -0.07234 0.00860 0.00455
Br14 0.00126 -0.00302 -0.02082
Br15 -0.14773 0.03560 0.15626
Br16 -0.02364 0.00467 -0.05276
Br17 0.03084 -0.01451 -0.01644
Br18 0.10961 -0.03924 0.16072
Pb1 0.06459 0.00595 -0.02388
Pb2 -0.07223 0.00126 0.02044

strain xy +2%
b1 4×4×2 -0.42616547 87.16933028 86.74316480
b2 4×4×2 -0.53095038 97.40757102 96.87662064
b3 4×4×2 -0.62630897 95.18807562 94.56176666
stress -0.0718 0.0493 -0.0555 -0.0649 0.0314 0.5066
Li1 -0.02290 -0.01627 -0.00663
Li2 -0.00070 -0.00312 0.00172
Al1 0.12461 0.17505 -0.00987
Al2 -0.09084 -0.15929 0.01127
Sc1 0.03255 0.03399 0.00903
Sc2 -0.03328 -0.04525 -0.00558
Br1 0.01848 0.06233 -0.02290
Br2 0.04958 -0.02727 -0.00796
Br3 -0.05076 0.02687 0.00861
Br4 0.09427 -0.02653 -0.02286
Br5 -0.06058 -0.05131 0.00061
Br6 -0.03764 0.04346 0.03532
Br7 0.06673 -0.11561 -0.00621
Br8 -0.07517 0.05263 0.01422
Br9 -0.17244 -0.13882 0.00527
Br10 -0.09950 -0.05294 0.03165
Br11 0.09942 0.05801 -0.03035
Br12 0.14845 0.11339 0.00722
Br13 0.07309 -0.05106 -0.02085
Br14 -0.06418 0.11155 0.00062
Br15 0.04383 -0.01295 -0.04292
Br16 0.06153 0.05705 -0.00346
Br17 -0.09397 0.03450 0.01947
Br18 -0.01177 -0.06168 0.02969
Pb1 0.02338 -0.02444 0.01535
Pb2 -0.02221 0.01770 -0.01045

strain xy -2%
b1 4×4×2 -0.42927533 87.16933028 86.74005495
b2 4×4×2 -0.53084482 97.40757102 96.87672619
b3 4×4×2 -0.62653461 95.18807562 94.56154101
stress 0.0283 -0.0968 0.0429 0.0652 -0.0226 -0.5124
Li1 0.02500 0.01725 0.00634
Li2 0.00125 0.00356 -0.00156
Al1 -0.14296 -0.18243 0.01144
Al2 0.10732 0.16136 -0.01051
Sc1 -0.03258 -0.03403 -0.00987
Sc2 0.03485 0.04698 0.00534
Br1 -0.02237 -0.06647 0.02348
Br2 -0.04413 0.02553 0.00582
Br3 0.04552 -0.02462 -0.00568
Br4 -0.08851 0.01566 0.02096
Br5 0.06239 0.05724 -0.00138
Br6 0.03587 -0.03930 -0.03480
Br7 -0.06445 0.10702 0.00552
Br8 0.06934 -0.04703 -0.01111
Br9 0.19042 0.15105 -0.00571
Br10 0.09994 0.06313 -0.03101
Br11 -0.10051 -0.06939 0.02983
Br12 -0.16325 -0.12492 -0.00719
Br13 -0.06763 0.04441 0.01794
Br14 0.06253 -0.10090 0.00004
Br15 -0.04610 0.01027 0.04142
Br16 -0.06496 -0.06282 0.00502
Br17 0.08832 -0.02408 -0.01880
Br18 0.01491 0.06466 -0.02969
Pb1 -0.01867 0.02746 -0.01248
Pb2 0.01846 -0.01958 0.00661
```

A change of one cycle is a polarisation of one electron's charge times that vector over the volume. For the strain xz the phases change by 0.00121, 0.00051, -0.00180 over 4%. Multiplying by the unstrained vectors, dividing by 802.31 Å³ and by the strain, and taking 1 e/Å² as 16.022 C/m² gives 0.002, 0.000, -0.014 C/m² along x, y and z. Here and below a 3×6 matrix has the polarisation along x, y and z as rows and the strains xx, yy, zz, yz, xz and xy as columns. With the atoms held, and averaged over the symmetry, the piezoelectric tensor e in C/m² is:

```
 0.006   0.002  -0.012   0.003   0.002   0.011
 0.003  -0.003   0.005  -0.006   0.000   0.000
 0.003  -0.002  -0.004   0.003  -0.014   0.002
```

Real atoms don't stay put. The strain's forces on them, Λ, shift them by Φ⁻¹Λ, where Φ is the force constants, and the Born charges turn those shifts into a polarisation. The shifts, in Å for a strain of 1, are the following for one atom of each site, along x, y and z:

| Site | xx | yy | zz | yz | xz | xy |
| --- | --- | --- | --- | --- | --- | --- |
| Li1 | -0.72 -1.67 -0.89 | 1.93 1.50 -0.65 | 1.89 -0.65 -2.51 | -1.17 -1.06 0.08 | 0.57 -1.26 0.00 | -1.15 0.13 -0.52 |
| Li2 | -0.09 -0.13 0.05 | -0.30 -0.13 0.00 | -0.34 -0.31 0.11 | 0.24 0.29 -0.10 | -0.07 0.11 -0.05 | 0.08 -0.25 0.06 |
| Al1 | 0.33 -0.26 -0.15 | 0.32 0.21 -1.03 | -0.19 1.35 0.30 | 0.22 -1.27 -0.07 | -0.74 0.37 0.64 | -0.11 0.29 0.35 |
| Al2 | -0.08 1.21 0.31 | 0.27 -0.38 1.30 | 0.67 -0.82 0.34 | -0.56 1.22 0.05 | 0.76 -0.11 -0.69 | 0.01 0.04 -0.26 |
| Sc1 | 0.05 0.01 -0.17 | -0.54 -0.38 0.14 | -0.09 -0.87 0.43 | 0.22 0.93 -0.35 | 0.79 -0.04 0.08 | -0.32 -0.48 -0.12 |
| Sc2 | -0.19 -0.06 0.14 | 0.03 0.13 -0.16 | -0.46 0.65 -0.50 | 0.17 -0.58 0.23 | -1.06 0.15 0.00 | 0.52 0.28 0.15 |
| Br1 | 1.01 -0.29 0.13 | 1.16 0.33 -1.62 | -0.87 1.51 2.46 | 1.05 -1.37 -1.01 | -1.76 0.13 2.46 | 0.52 1.59 0.02 |
| Br2 | -1.00 -0.17 0.68 | -1.51 -0.37 0.41 | -0.10 -1.34 2.73 | 0.52 2.19 -0.23 | 2.67 -0.79 0.44 | -0.25 -1.92 0.19 |
| Br3 | 0.89 -0.13 -0.62 | 0.90 -0.09 -0.34 | -0.32 1.37 -2.83 | -0.13 -1.71 0.16 | -2.92 0.75 -0.30 | 0.44 1.72 -0.15 |
| Br4 | -1.01 0.57 0.48 | -0.32 1.79 -0.43 | 0.17 -0.78 1.53 | 0.03 0.70 0.58 | 1.44 -0.19 0.09 | 1.19 -0.35 0.09 |
| Br5 | -0.88 -0.25 0.08 | -0.70 -1.32 0.33 | -0.62 0.15 -1.48 | 0.13 -0.05 -0.46 | -0.78 0.24 -0.23 | -0.86 -0.27 -0.16 |
| Br6 | 2.45 -0.39 0.48 | -0.03 -0.86 -1.10 | 1.55 0.07 -0.07 | -0.70 -1.01 -0.99 | 0.16 -0.78 2.64 | -0.89 0.74 -0.03 |
| Br7 | -0.85 -0.52 -0.36 | 0.72 2.39 -1.35 | 0.02 1.28 -1.17 | -0.23 -1.30 0.90 | 0.33 0.68 -0.85 | 0.13 -0.37 0.19 |
| Br8 | 1.26 -0.31 0.09 | -0.65 -1.65 0.37 | -0.15 -0.39 -1.11 | 0.18 0.36 -0.80 | 0.03 -0.05 -0.33 | -1.18 0.13 -0.08 |
| Br9 | -1.55 -0.22 -1.00 | -0.73 0.38 0.05 | -0.73 2.03 -0.96 | 0.13 -1.07 0.58 | -1.54 1.31 -1.02 | -0.26 -1.29 0.91 |
| Br10 | 0.54 -0.92 -0.72 | -0.99 -2.05 0.60 | -0.01 -0.97 0.20 | 0.66 1.07 -0.96 | 1.09 -0.11 -0.53 | -2.22 -0.69 -0.47 |
| Br11 | -0.69 0.75 0.36 | 0.43 1.81 -0.69 | -0.50 0.72 0.01 | -0.16 -0.73 1.00 | -1.35 0.13 0.32 | 2.42 0.51 0.64 |
| Br12 | 1.37 1.66 -0.07 | 0.81 0.39 -0.94 | 0.71 -0.70 -0.59 | -0.23 0.44 0.72 | 0.74 0.07 0.67 | 0.58 0.96 -0.51 |
| Br13 | -1.43 0.09 -0.06 | 0.09 1.49 -0.49 | -0.39 0.05 1.31 | 0.17 -0.03 0.70 | -0.37 0.07 0.25 | 1.48 -0.33 0.22 |
| Br14 | 1.79 1.47 -0.17 | -0.53 -2.64 1.20 | 0.61 -0.71 1.45 | -0.33 1.10 -0.67 | 1.29 -0.01 -0.25 | -0.72 0.51 0.42 |
| Br15 | -0.52 0.06 1.11 | 1.68 0.78 2.09 | 0.27 0.38 1.31 | -0.86 -0.17 0.59 | 1.23 -0.66 -1.61 | 0.12 0.68 -0.69 |
| Br16 | 0.77 0.16 -0.01 | 0.17 1.14 -0.30 | 0.02 -0.44 1.46 | 0.26 0.38 0.37 | 0.55 -0.17 0.26 | 1.10 0.01 0.20 |
| Br17 | 0.83 -0.76 -0.34 | -0.15 -1.89 0.35 | -0.77 0.41 -1.43 | 0.39 -0.34 -0.68 | -1.76 0.22 -0.12 | -0.91 0.22 -0.03 |
| Br18 | -2.16 0.53 0.85 | -1.58 -0.50 2.30 | 0.06 -1.56 -1.32 | -0.48 1.72 0.58 | 0.98 0.11 -1.75 | 0.02 -1.75 -0.54 |
| Pb1 | -0.97 -0.05 -1.49 | 0.04 -0.46 -0.18 | -0.36 0.79 -1.06 | 0.35 -0.54 0.35 | -2.62 0.53 0.26 | 0.85 0.25 0.19 |
| Pb2 | 0.85 -0.39 1.27 | -0.53 0.39 0.14 | -0.07 -1.21 1.36 | 0.13 0.84 -0.57 | 2.35 -0.69 -0.39 | -0.60 -0.36 -0.08 |

They add this to e, in C/m²:

```
-0.037   0.037   0.041  -0.008  -0.011  -0.036
-0.035   0.021  -0.046   0.005  -0.028  -0.006
-0.048   0.010  -0.026  -0.034   0.010  -0.016
```

So the whole tensor is:

```
-0.031   0.039   0.029  -0.004  -0.009  -0.025
-0.032   0.018  -0.041  -0.002  -0.028  -0.006
-0.045   0.008  -0.030  -0.031  -0.005  -0.014
```

Its largest entry has a size of 0.04 ± 0.01 C/m². Worked out again, it changes by 0.001 with the Born charges raised by the program's estimate of their error. With the field's response in HSE06 instead it is 0.04 C/m², which the error bar leaves out.

The same shifts lower the elastic constants by ΛᵀΦ⁻¹Λ/V, from a mean of 68.8 GPa for C₁₁, C₂₂ and C₃₃ with the atoms held to 24.4. At zero field, in GPa, they are:

```
27.4   6.9   7.4  -1.3   1.1  -2.2
 6.9  21.0   8.7  -1.4   0.8   0.9
 7.4   8.7  24.9  -3.1   0.3  -0.5
-1.3  -1.4  -3.1   7.0   0.3   0.7
 1.1   0.8   0.3   0.3   6.0  -1.7
-2.2   0.9  -0.5   0.7  -1.7   5.4
```

The response to a stress is d = e C⁻¹, in pC/N:

```
-2.49   2.75   0.93   0.69  -3.43  -7.10
-1.33   2.57  -2.22  -0.38  -5.63  -4.02
-2.06   1.70  -1.85  -4.91  -1.33  -3.75
```

Over all directions, the largest longitudinal coefficient, the charge on two faces for a force across them, is 7.0 ± 0.3 pC/N, along (-0.77, -0.42, -0.48). Worked out again, it changes by 0.05 with every frequency raised by 0.02%, as the tests moved the first frozen mode, with its noise added in quadrature; by 0.22 with the Born charges raised by the program's estimate of their error. In quadrature those give 0.22. With the field's response in HSE06 instead it is 7.0 pC/N, which the error bar leaves out. The strained cells' mesh, cutoff and step weren't tested, and aren't in these error bars. In Kelvin's form, which doubles the shear constants, the lowest eigenvalue of the elastic constants is 7.2 GPa.

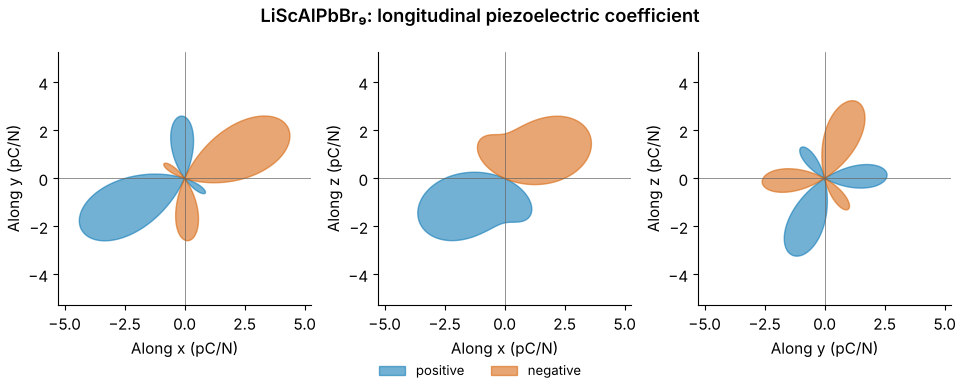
The longitudinal piezoelectric coefficient of polymorph F1 of LiScAlPbBr9 in the three Cartesian planes. The distance from the centre is its size along that direction, and the colour its sign. A plane that looks empty has almost none.

## Polarisation

The point group 1 is polar. A polarisation has a meaning only against a non-polar reference, and the nearest centrosymmetric arrangement that was found in this cell needs an atom to move by 1.45 Å, so none is given.

## Second harmonics

Third-order perturbation theory in r²SCAN gives the electrons' static second-order susceptibility, half of which is the second-harmonic tensor. In pm/V, with the harmonic's polarisation as rows and the pump's pairs xx, yy, zz, yz, xz and xy as columns, it returned the susceptibility:

```
-0.1708  -0.0880   0.3651  -0.0848  -0.3037   0.0730
 0.0730   0.6083  -0.0459   0.1317  -0.0848  -0.0880
-0.3037   0.1317   0.2984  -0.0459   0.3651  -0.0848
```

Halved and averaged over the symmetry, that is:

```
-0.085  -0.044   0.183  -0.042  -0.152   0.037
 0.037   0.304  -0.023   0.066  -0.042  -0.044
-0.152   0.066   0.149  -0.023   0.183  -0.042
```

The largest static second-harmonic coefficient is d₂₂ = 0.304 ± 0.014 pm/V, and the root mean square for a powder is 0.213. That error bar is the program's own bound. These are the limits at long wavelength. The indices' dispersion, which decides whether the phases can be matched, isn't included.

The error bars are numerical, and rounded up. They leave out the functional's own error, which is usually the larger, and all effects of temperature.

```
Our DFT code, r²SCAN+rVV10, the stress and forces of a strained cell: 26 atoms (P1 at rest), 4×4×2 k-points, 500 eV, 11 s (median of 12 runs) on one NVIDIA H100 GPU
```

## Limits

All values are at 0 K, for a single domain.
